# Absorption with the atoms in motion: MnSnN6O18, polymorph S1

The nominal charges in MnSnN6O18 are Mn +4, Sn +2, N +5 and O -2.

## Absorption with the atoms in motion, of MnSnN6O18 in polymorph S1

Structure: S1 (P3), 26 atoms
Spins: parallel (Mn↑), held fully ordered at every temperature; U − J: Mn 2.2 eV, from the calculation of the Hubbard U

Displacing a supercell's atoms lets light drive transitions that the static crystal forbids, by momentum or by symmetry, and it shifts and smears the allowed ones. So the independent-particle spectrum of the main supercell of 78 atoms, from the calculation of the gap against temperature, is compared at rest and as displaced for 300 K. Each is VASP's, in r²SCAN+rVV10+U at the held density, on a 3×3×3 mesh of 14 distinct wave vectors, with Gaussians of 0.1 eV. It is used up to 6.41 eV, within which the empty bands cover every transition. The density comes from one wave vector and the mesh need not have the crystal's symmetry, so directions that should be alike can differ a little.

### At rest

The least gap on the mesh is 2.4109 eV. VASP printed these diagonal components:

```
  frequency dependent IMAGINARY DIELECTRIC FUNCTION (independent particle, no local field effects) density-density
     E(ev)      X         Y         Z
    1.000000    0.000000    0.000000    0.000000
    1.100000    0.000000    0.000000    0.000000
    1.200000    0.000000    0.000000    0.000000
    1.300000    0.000000    0.000000    0.000000
    1.400000    0.000000    0.000000    0.000000
    1.500000    0.000000    0.000000    0.000000
    1.600000    0.000000    0.000000    0.000000
    1.700000    0.000000    0.000000    0.000000
    1.800000    0.000000    0.000000    0.000000
    1.900000    0.000000    0.000000    0.000000
    2.000000    0.000000    0.000000    0.000000
    2.100000    0.000000    0.000000    0.000000
    2.200000    0.000004    0.000004    0.000000
    2.300000    0.000607    0.000607    0.000009
    2.400000    0.015228    0.015224    0.000858
    2.500000    0.099297    0.099274    0.012620
    2.600000    0.217544    0.217499    0.043337
    2.700000    0.287780    0.287727    0.122152
    2.800000    0.377548    0.377486    0.230574
    2.900000    0.222982    0.222913    0.198152
    3.000000    0.073394    0.073311    0.071441
    3.100000    0.129385    0.129238    0.073209
    3.200000    0.391769    0.391630    0.213772
    3.300000    0.803715    0.803803    0.392625
    3.400000    0.994920    0.994991    0.349514
    3.500000    0.816908    0.817017    0.215372
    3.600000    0.745188    0.745374    0.120000
    3.700000    0.704571    0.704889    0.085360
    3.800000    0.620111    0.620384    0.078550
    3.900000    0.492261    0.492273    0.102842
    4.000000    0.451547    0.451656    0.215685
    4.100000    0.498873    0.498936    0.216174
    4.200000    0.683990    0.683951    0.153763
    4.300000    0.885197    0.885249    0.159354
    4.400000    1.186598    1.186953    0.206749
    4.500000    1.913733    1.914589    0.295893
    4.600000    2.919164    2.919975    0.425523
    4.700000    3.901174    3.902464    0.567594
    4.800000    4.216251    4.216594    0.535428
    4.900000    3.980353    3.980616    0.512690
    5.000000    3.925054    3.925822    0.484889
    5.100000    4.140913    4.141618    0.498270
    5.200000    4.597496    4.598048    0.574734
    5.300000    5.596188    5.596504    0.729909
    5.400000    6.459058    6.459320    0.865615
    5.500000    6.853101    6.852455    0.954073
    5.600000    6.302170    6.301867    0.886221
    5.700000    5.517052    5.517796    0.750414
    5.800000    5.483655    5.483768    0.693815
    5.900000    5.283000    5.282879    0.616199
    6.000000    5.162840    5.162815    0.609767
    6.100000    5.029462    5.029200    0.557162
    6.200000    5.164687    5.164797    0.515513
    6.300000    4.837290    4.836892    0.511560
    6.400000    4.142937    4.142307    0.514914
```

### At 300 K, pattern 1, forward

The least gap on the mesh is 1.4848 eV. VASP printed these diagonal components:

```
  frequency dependent IMAGINARY DIELECTRIC FUNCTION (independent particle, no local field effects) density-density
     E(ev)      X         Y         Z
    1.000000    0.000000    0.000000    0.000000
    1.100000    0.000000    0.000000    0.000000
    1.200000    0.000000    0.000000    0.000000
    1.300000    0.000021    0.000007    0.000002
    1.400000    0.001605    0.000635    0.000267
    1.500000    0.019659    0.009448    0.004466
    1.600000    0.046359    0.027995    0.015105
    1.700000    0.071437    0.054488    0.035150
    1.800000    0.060774    0.058799    0.034701
    1.900000    0.029214    0.047502    0.018697
    2.000000    0.017618    0.067090    0.034387
    2.100000    0.015509    0.095135    0.062121
    2.200000    0.044081    0.070780    0.040120
    2.300000    0.132074    0.134756    0.041357
    2.400000    0.210521    0.317643    0.086950
    2.500000    0.204259    0.536368    0.178228
    2.600000    0.279639    0.604622    0.221482
    2.700000    0.342511    0.548217    0.193230
    2.800000    0.245850    0.585465    0.173633
    2.900000    0.162602    0.433120    0.129059
    3.000000    0.152070    0.224931    0.083549
    3.100000    0.243308    0.264087    0.089919
    3.200000    0.370804    0.419201    0.147253
    3.300000    0.467292    0.497777    0.186552
    3.400000    0.499871    0.480523    0.150291
    3.500000    0.454928    0.486310    0.116900
    3.600000    0.500164    0.633692    0.130772
    3.700000    0.604230    0.904273    0.183384
    3.800000    0.766587    1.185126    0.242351
    3.900000    0.992447    1.310280    0.255159
    4.000000    1.209359    1.403576    0.282074
    4.100000    1.569613    1.580821    0.335497
    4.200000    1.960551    1.951802    0.380961
    4.300000    2.107211    2.277773    0.478741
    4.400000    2.397337    2.512491    0.548496
    4.500000    2.838226    2.806573    0.579798
    4.600000    3.134870    3.375439    0.625453
    4.700000    3.359425    4.168392    0.696931
    4.800000    3.569305    4.705125    0.740544
    4.900000    3.940326    4.878757    0.796015
    5.000000    4.396992    5.045257    0.847332
    5.100000    4.859940    5.165026    0.844761
    5.200000    5.259362    5.289688    0.827174
    5.300000    5.502615    5.251264    0.841943
    5.400000    5.497014    4.964762    0.830303
    5.500000    5.619567    4.915613    0.797770
    5.600000    5.477121    4.942615    0.798193
    5.700000    4.971498    4.906851    0.776911
    5.800000    4.720880    5.015529    0.774843
    5.900000    4.516190    4.971048    0.809006
    6.000000    4.410515    4.808978    0.825983
    6.100000    4.655844    4.712611    0.765083
    6.200000    4.885613    4.460048    0.692751
    6.300000    4.776531    4.112569    0.625323
    6.400000    4.465972    3.862212    0.593348
```

### At 300 K, pattern 1, reversed

The least gap on the mesh is 1.7411 eV. VASP printed these diagonal components:

```
  frequency dependent IMAGINARY DIELECTRIC FUNCTION (independent particle, no local field effects) density-density
     E(ev)      X         Y         Z
    1.000000    0.000000    0.000000    0.000000
    1.100000    0.000000    0.000000    0.000000
    1.200000    0.000000    0.000000    0.000000
    1.300000    0.000000    0.000000    0.000000
    1.400000    0.000000    0.000000    0.000000
    1.500000    0.000041    0.000002    0.000007
    1.600000    0.004810    0.000280    0.000904
    1.700000    0.085470    0.005309    0.017611
    1.800000    0.278293    0.021581    0.057758
    1.900000    0.309423    0.039643    0.057424
    2.000000    0.169223    0.054602    0.038302
    2.100000    0.151696    0.121158    0.060724
    2.200000    0.387571    0.217155    0.146962
    2.300000    0.434520    0.144624    0.142689
    2.400000    0.323313    0.106863    0.079419
    2.500000    0.342709    0.202901    0.087155
    2.600000    0.364244    0.253709    0.108907
    2.700000    0.487000    0.267242    0.136760
    2.800000    0.641952    0.418375    0.240807
    2.900000    0.739286    0.739851    0.362769
    3.000000    0.840227    1.005197    0.362074
    3.100000    1.037305    1.194064    0.368882
    3.200000    1.170235    1.081642    0.336237
    3.300000    1.074487    0.830285    0.269488
    3.400000    0.889927    0.718672    0.238864
    3.500000    0.817463    0.746801    0.256755
    3.600000    0.893387    0.792752    0.280097
    3.700000    0.916023    0.802462    0.293206
    3.800000    1.030476    0.878526    0.329380
    3.900000    1.493890    1.248400    0.360343
    4.000000    2.020716    1.861801    0.398264
    4.100000    2.473357    2.409519    0.439553
    4.200000    2.935667    2.715456    0.483501
    4.300000    2.990673    2.617374    0.504576
    4.400000    2.941464    2.582176    0.495476
    4.500000    3.205964    3.127249    0.566248
    4.600000    3.534938    3.639215    0.654781
    4.700000    3.832655    3.894143    0.708542
    4.800000    4.381583    4.141073    0.769731
    4.900000    4.766059    4.613955    0.809452
    5.000000    5.121554    4.803872    0.773488
    5.100000    5.500701    4.746920    0.744775
    5.200000    5.446035    4.623339    0.729002
    5.300000    5.315982    4.668683    0.752390
    5.400000    5.269565    4.782386    0.760900
    5.500000    5.101066    4.802410    0.738039
    5.600000    5.153788    4.812767    0.747288
    5.700000    5.126484    4.877916    0.778078
    5.800000    4.794605    4.922579    0.776485
    5.900000    4.388803    4.740579    0.741440
    6.000000    4.088545    4.649691    0.726096
    6.100000    4.129910    4.438139    0.745595
    6.200000    4.403465    4.106287    0.775007
    6.300000    4.331023    3.919619    0.718367
    6.400000    3.784445    3.674435    0.657415
```

### At 300 K, pattern 2, forward

The least gap on the mesh is 1.8634 eV. VASP printed these diagonal components:

```
  frequency dependent IMAGINARY DIELECTRIC FUNCTION (independent particle, no local field effects) density-density
     E(ev)      X         Y         Z
    1.000000    0.000000    0.000000    0.000000
    1.100000    0.000000    0.000000    0.000000
    1.200000    0.000000    0.000000    0.000000
    1.300000    0.000000    0.000000    0.000000
    1.400000    0.000000    0.000000    0.000000
    1.500000    0.000000    0.000000    0.000000
    1.600000    0.000000    0.000001    0.000000
    1.700000    0.000059    0.000170    0.000013
    1.800000    0.002291    0.005981    0.000786
    1.900000    0.017075    0.039150    0.008158
    2.000000    0.031125    0.060498    0.018993
    2.100000    0.064297    0.088457    0.028223
    2.200000    0.126746    0.135982    0.044877
    2.300000    0.122135    0.168767    0.063361
    2.400000    0.164964    0.211223    0.076801
    2.500000    0.218367    0.214886    0.089916
    2.600000    0.253421    0.321995    0.132578
    2.700000    0.327798    0.395787    0.195531
    2.800000    0.378600    0.392924    0.189211
    2.900000    0.479404    0.467116    0.182694
    3.000000    0.588966    0.570959    0.207721
    3.100000    0.656412    0.685140    0.272888
    3.200000    0.746710    0.606553    0.266680
    3.300000    0.842532    0.587717    0.235202
    3.400000    0.837331    0.714139    0.204237
    3.500000    0.857050    0.785649    0.171694
    3.600000    0.949344    0.778027    0.184062
    3.700000    1.031211    0.835120    0.224918
    3.800000    1.141560    0.939373    0.283786
    3.900000    1.379785    1.280938    0.304642
    4.000000    1.653848    1.562334    0.308848
    4.100000    2.054943    1.751001    0.366440
    4.200000    2.539208    2.146807    0.454230
    4.300000    3.158510    2.804022    0.510383
    4.400000    3.538329    3.202587    0.528816
    4.500000    3.629599    3.347462    0.557644
    4.600000    3.785934    3.624919    0.606007
    4.700000    4.060910    3.753897    0.666119
    4.800000    4.215830    3.824025    0.715683
    4.900000    4.509584    4.064974    0.780354
    5.000000    5.117201    4.595100    0.841982
    5.100000    5.340856    5.305520    0.907290
    5.200000    5.369941    5.874687    0.949577
    5.300000    5.170139    5.907422    0.896247
    5.400000    4.979179    5.683469    0.838080
    5.500000    4.846626    5.255053    0.762951
    5.600000    4.561346    4.780969    0.702250
    5.700000    4.622921    4.719347    0.679292
    5.800000    4.985219    4.788805    0.677429
    5.900000    5.119749    4.842874    0.643241
    6.000000    4.903075    4.691226    0.596176
    6.100000    4.594608    4.267185    0.581218
    6.200000    4.327614    3.993070    0.598128
    6.300000    3.792738    3.911464    0.663413
    6.400000    3.435714    3.980105    0.703682
```

### At 300 K, pattern 2, reversed

The least gap on the mesh is 2.1669 eV. VASP printed these diagonal components:

```
  frequency dependent IMAGINARY DIELECTRIC FUNCTION (independent particle, no local field effects) density-density
     E(ev)      X         Y         Z
    1.000000    0.000000    0.000000    0.000000
    1.100000    0.000000    0.000000    0.000000
    1.200000    0.000000    0.000000    0.000000
    1.300000    0.000000    0.000000    0.000000
    1.400000    0.000000    0.000000    0.000000
    1.500000    0.000000    0.000000    0.000000
    1.600000    0.000000    0.000000    0.000000
    1.700000    0.000000    0.000000    0.000000
    1.800000    0.000000    0.000000    0.000000
    1.900000    0.000000    0.000000    0.000000
    2.000000    0.000049    0.000011    0.000001
    2.100000    0.002299    0.000517    0.000101
    2.200000    0.020757    0.005229    0.001562
    2.300000    0.053889    0.023926    0.006628
    2.400000    0.102885    0.090666    0.024647
    2.500000    0.128663    0.184593    0.062852
    2.600000    0.147694    0.266004    0.107583
    2.700000    0.154691    0.316883    0.113871
    2.800000    0.165394    0.368913    0.104766
    2.900000    0.184556    0.413347    0.135653
    3.000000    0.265122    0.486557    0.184664
    3.100000    0.385129    0.582971    0.205344
    3.200000    0.497477    0.582336    0.212856
    3.300000    0.529797    0.525452    0.191062
    3.400000    0.599695    0.544773    0.183708
    3.500000    0.681163    0.623061    0.185941
    3.600000    0.701731    0.720315    0.200409
    3.700000    0.681739    0.775667    0.197620
    3.800000    0.721610    0.843300    0.192997
    3.900000    0.847150    0.867632    0.215370
    4.000000    0.993318    1.092956    0.224903
    4.100000    1.269558    1.324235    0.222602
    4.200000    1.700688    1.768006    0.270982
    4.300000    2.189647    2.543644    0.350213
    4.400000    2.743418    3.098919    0.430069
    4.500000    3.068668    3.317652    0.489028
    4.600000    3.206727    3.588765    0.535400
    4.700000    3.561890    3.937868    0.565506
    4.800000    4.005157    4.184914    0.619317
    4.900000    4.560344    4.488692    0.690035
    5.000000    4.855834    4.781296    0.730774
    5.100000    4.930550    5.071469    0.726642
    5.200000    4.955097    5.285774    0.701920
    5.300000    5.056430    5.263041    0.743184
    5.400000    5.211499    5.046313    0.808254
    5.500000    5.301994    4.804459    0.859520
    5.600000    5.102831    4.584344    0.840125
    5.700000    5.010995    4.464870    0.793769
    5.800000    4.840955    4.448504    0.740958
    5.900000    4.622309    4.480079    0.718522
    6.000000    4.498459    4.613863    0.673794
    6.100000    4.549909    4.715221    0.647445
    6.200000    4.292774    4.727505    0.648369
    6.300000    4.010815    4.501099    0.613302
    6.400000    3.850707    4.193607    0.579628
```

### The onset and the weight

VASP's data file has the same curves more finely. Averaged over the three directions, over steps of 0.02 eV, and over each pair of arrangements, they are:

```
E (eV), at rest, pattern 1, pattern 2
1.36 0.0000 0.0001 0.0000
1.38 0.0000 0.0002 0.0000
1.40 0.0000 0.0004 0.0000
1.42 0.0000 0.0008 0.0000
1.44 0.0000 0.0015 0.0000
1.46 0.0000 0.0025 0.0000
1.48 0.0000 0.0039 0.0000
1.50 0.0000 0.0056 0.0000
1.52 0.0000 0.0076 0.0000
1.54 0.0000 0.0097 0.0000
1.56 0.0000 0.0118 0.0000
1.58 0.0000 0.0138 0.0000
1.60 0.0000 0.0160 0.0000
1.62 0.0000 0.0187 0.0000
1.64 0.0000 0.0226 0.0000
1.66 0.0000 0.0282 0.0000
1.68 0.0000 0.0357 0.0000
1.70 0.0000 0.0450 0.0000
1.72 0.0000 0.0552 0.0001
1.74 0.0000 0.0652 0.0002
1.76 0.0000 0.0740 0.0004
1.78 0.0000 0.0808 0.0009
1.80 0.0000 0.0852 0.0015
1.82 0.0000 0.0875 0.0026
1.84 0.0000 0.0882 0.0041
1.86 0.0000 0.0877 0.0060
1.88 0.0000 0.0861 0.0083
1.90 0.0000 0.0836 0.0107
1.92 0.0000 0.0799 0.0131
1.94 0.0000 0.0754 0.0151
1.96 0.0000 0.0706 0.0167
1.98 0.0000 0.0664 0.0177
2.00 0.0000 0.0637 0.0184
2.02 0.0000 0.0631 0.0193
2.04 0.0000 0.0650 0.0207
2.06 0.0000 0.0692 0.0230
2.08 0.0000 0.0758 0.0263
2.10 0.0000 0.0845 0.0307
2.12 0.0000 0.0954 0.0358
2.14 0.0000 0.1082 0.0413
2.16 0.0000 0.1225 0.0467
2.18 0.0000 0.1372 0.0516
2.20 0.0000 0.1510 0.0558
2.22 0.0000 0.1621 0.0593
2.24 0.0000 0.1696 0.0622
2.26 0.0001 0.1732 0.0652
2.28 0.0002 0.1733 0.0687
2.30 0.0004 0.1717 0.0732
2.32 0.0009 0.1700 0.0789
2.34 0.0019 0.1699 0.0860
2.36 0.0035 0.1726 0.0942
2.38 0.0062 0.1785 0.1030
2.40 0.0106 0.1876 0.1118
2.42 0.0169 0.1994 0.1204
2.44 0.0259 0.2132 0.1282
2.46 0.0378 0.2282 0.1356
2.48 0.0527 0.2436 0.1426
2.50 0.0705 0.2585 0.1499
2.52 0.0902 0.2721 0.1581
2.54 0.1105 0.2836 0.1677
2.56 0.1295 0.2929 0.1788
2.58 0.1460 0.3000 0.1914
2.60 0.1593 0.3054 0.2049
2.62 0.1703 0.3097 0.2181
2.64 0.1810 0.3137 0.2301
2.66 0.1939 0.3180 0.2397
2.68 0.2110 0.3231 0.2465
2.70 0.2328 0.3292 0.2506
2.72 0.2579 0.3368 0.2531
2.74 0.2836 0.3462 0.2549
2.76 0.3060 0.3574 0.2574
2.78 0.3216 0.3703 0.2612
2.80 0.3279 0.3844 0.2667
2.82 0.3232 0.3982 0.2737
2.84 0.3077 0.4104 0.2818
2.86 0.2827 0.4197 0.2906
2.88 0.2507 0.4253 0.3001
2.90 0.2147 0.4277 0.3105
2.92 0.1779 0.4279 0.3223
2.94 0.1433 0.4281 0.3357
2.96 0.1133 0.4301 0.3506
2.98 0.0896 0.4355 0.3669
3.00 0.0732 0.4449 0.3840
3.02 0.0646 0.4581 0.4015
3.04 0.0641 0.4745 0.4188
3.06 0.0716 0.4931 0.4355
3.08 0.0874 0.5130 0.4510
3.10 0.1111 0.5328 0.4645
3.12 0.1425 0.5513 0.4752
3.14 0.1811 0.5670 0.4825
3.16 0.2260 0.5785 0.4863
3.18 0.2767 0.5853 0.4869
3.20 0.3327 0.5873 0.4854
3.22 0.3939 0.5853 0.4831
3.24 0.4600 0.5801 0.4813
3.26 0.5295 0.5729 0.4809
3.28 0.5997 0.5642 0.4823
3.30 0.6661 0.5543 0.4854
3.32 0.7230 0.5433 0.4898
3.34 0.7649 0.5315 0.4951
3.36 0.7883 0.5194 0.5010
3.38 0.7922 0.5074 0.5074
3.40 0.7790 0.4965 0.5140
3.42 0.7530 0.4873 0.5209
3.44 0.7196 0.4805 0.5280
3.46 0.6836 0.4768 0.5353
3.48 0.6484 0.4766 0.5428
3.50 0.6167 0.4801 0.5508
3.52 0.5899 0.4870 0.5589
3.54 0.5687 0.4970 0.5671
3.56 0.5535 0.5094 0.5750
3.58 0.5434 0.5235 0.5823
3.60 0.5369 0.5385 0.5889
3.62 0.5320 0.5538 0.5952
3.64 0.5266 0.5693 0.6016
3.66 0.5192 0.5847 0.6084
3.68 0.5095 0.6006 0.6159
3.70 0.4982 0.6174 0.6244
3.72 0.4863 0.6360 0.6340
3.74 0.4746 0.6570 0.6446
3.76 0.4632 0.6810 0.6567
3.78 0.4518 0.7083 0.6707
3.80 0.4396 0.7390 0.6873
3.82 0.4258 0.7732 0.7070
3.84 0.4102 0.8109 0.7300
3.86 0.3934 0.8521 0.7563
3.88 0.3769 0.8964 0.7852
3.90 0.3628 0.9436 0.8160
3.92 0.3532 0.9926 0.8476
3.94 0.3499 1.0429 0.8793
3.96 0.3530 1.0937 0.9105
3.98 0.3615 1.1448 0.9415
4.00 0.3729 1.1960 0.9728
4.02 0.3843 1.2477 1.0052
4.04 0.3931 1.3005 1.0398
4.06 0.3984 1.3546 1.0776
4.08 0.4015 1.4106 1.1191
4.10 0.4049 1.4681 1.1651
4.12 0.4123 1.5267 1.2160
4.14 0.4263 1.5851 1.2725
4.16 0.4478 1.6413 1.3351
4.18 0.4757 1.6929 1.4044
4.20 0.5073 1.7374 1.4804
4.22 0.5391 1.7730 1.5629
4.24 0.5687 1.7986 1.6510
4.26 0.5952 1.8150 1.7426
4.28 0.6194 1.8242 1.8353
4.30 0.6434 1.8294 1.9257
4.32 0.6704 1.8344 2.0107
4.34 0.7033 1.8430 2.0874
4.36 0.7449 1.8579 2.1541
4.38 0.7969 1.8811 2.2103
4.40 0.8609 1.9135 2.2565
4.42 0.9375 1.9549 2.2943
4.44 1.0272 2.0045 2.3258
4.46 1.1303 2.0611 2.3528
4.48 1.2467 2.1227 2.3775
4.50 1.3754 2.1874 2.4018
4.52 1.5138 2.2529 2.4271
4.54 1.6580 2.3173 2.4548
4.56 1.8037 2.3791 2.4859
4.58 1.9474 2.4379 2.5204
4.60 2.0882 2.4940 2.5581
4.62 2.2277 2.5488 2.5981
4.64 2.3691 2.6038 2.6393
4.66 2.5131 2.6600 2.6803
4.68 2.6562 2.7179 2.7200
4.70 2.7890 2.7766 2.7575
4.72 2.8989 2.8351 2.7927
4.74 2.9748 2.8920 2.8259
4.76 3.0117 2.9466 2.8584
4.78 3.0129 2.9994 2.8917
4.80 2.9886 3.0512 2.9278
4.82 2.9517 3.1028 2.9682
4.84 2.9129 3.1544 3.0140
4.86 2.8783 3.2053 3.0655
4.88 2.8493 3.2543 3.1221
4.90 2.8248 3.3006 3.1825
4.92 2.8038 3.3437 3.2451
4.94 2.7869 3.3841 3.3083
4.96 2.7759 3.4229 3.3704
4.98 2.7730 3.4608 3.4302
5.00 2.7792 3.4980 3.4868
5.02 2.7942 3.5340 3.5397
5.04 2.8171 3.5676 3.5886
5.06 2.8471 3.5975 3.6336
5.08 2.8839 3.6228 3.6752
5.10 2.9274 3.6434 3.7135
5.12 2.9775 3.6595 3.7491
5.14 3.0342 3.6720 3.7818
5.16 3.0982 3.6816 3.8113
5.18 3.1714 3.6892 3.8364
5.20 3.2579 3.6957 3.8557
5.22 3.3625 3.7019 3.8678
5.24 3.4890 3.7081 3.8718
5.26 3.6373 3.7140 3.8674
5.28 3.8023 3.7191 3.8558
5.30 3.9738 3.7219 3.8393
5.32 4.1391 3.7214 3.8205
5.34 4.2868 3.7167 3.8023
5.36 4.4107 3.7081 3.7863
5.38 4.5111 3.6967 3.7730
5.40 4.5941 3.6842 3.7611
5.42 4.6676 3.6729 3.7480
5.44 4.7368 3.6645 3.7308
5.46 4.8012 3.6600 3.7073
5.48 4.8540 3.6597 3.6762
5.50 4.8845 3.6625 3.6381
5.52 4.8818 3.6665 3.5948
5.54 4.8391 3.6695 3.5491
5.56 4.7556 3.6693 3.5044
5.58 4.6375 3.6646 3.4635
5.60 4.4963 3.6550 3.4292
5.62 4.3469 3.6413 3.4030
5.64 4.2048 3.6249 3.3860
5.66 4.0831 3.6073 3.3778
5.68 3.9906 3.5897 3.3772
5.70 3.9303 3.5730 3.3821
5.72 3.8990 3.5576 3.3900
5.74 3.8891 3.5434 3.3985
5.76 3.8902 3.5299 3.4058
5.78 3.8919 3.5162 3.4108
5.80 3.8864 3.5006 3.4135
5.82 3.8693 3.4816 3.4142
5.84 3.8406 3.4578 3.4136
5.86 3.8037 3.4289 3.4119
5.88 3.7642 3.3960 3.4091
5.90 3.7279 3.3613 3.4043
5.92 3.6992 3.3280 3.3966
5.94 3.6796 3.2992 3.3852
5.96 3.6672 3.2767 3.3698
5.98 3.6573 3.2613 3.3508
6.00 3.6447 3.2519 3.3294
6.02 3.6263 3.2468 3.3070
6.04 3.6019 3.2442 3.2849
6.06 3.5754 3.2428 3.2641
6.08 3.5526 3.2419 3.2447
6.10 3.5395 3.2412 3.2259
6.12 3.5392 3.2405 3.2065
6.14 3.5519 3.2392 3.1850
6.16 3.5733 3.2362 3.1600
6.18 3.5969 3.2303 3.1309
6.20 3.6141 3.2202 3.0977
6.22 3.6167 3.2048 3.0615
6.24 3.5980 3.1834 3.0236
6.26 3.5540 3.1554 2.9857
6.28 3.4847 3.1208 2.9494
6.30 3.3944 3.0803 2.9157
6.32 3.2909 3.0349 2.8851
6.34 3.1843 2.9862 2.8578
6.36 3.0844 2.9363 2.8333
6.38 2.9996 2.8871 2.8112
```

Each is summed from zero, a row standing for 0.01 eV on either side, and the table gives the photon energy by which the area reaches each value. Areas are used since the mesh leaves spikes in the curve itself.

| Area under ε₂ from zero (eV) | Reached at rest by (eV) | At 300 K, pattern 1 (eV) | At 300 K, pattern 2 (eV) | Shift (meV) |
| --- | --- | --- | --- | --- |
| 0.01 | 2.561 | 1.790 | 2.221 | −555 ± 216 |
| 0.03 | 2.679 | 2.049 | 2.447 | −431 ± 199 |
| 0.1 | 2.943 | 2.493 | 2.786 | −304 ± 147 |
| 0.3 | 3.454 | 3.040 | 3.288 | −290 ± 124 |
| 1 | 4.571 | 4.069 | 4.205 | −434 ± 68 |
| 3 | 5.270 | 4.935 | 4.987 | −309 ± 26 |

The area in each window, in eV, shows how the motion changes the absorption there.

| Window (eV) | At rest | At 300 K |
| --- | --- | --- |
| 1.0 to 1.5 | 0.0000 | 0.0001 ± 0.0001 |
| 1.5 to 2.0 | 0.0000 | 0.0144 ± 0.0122 |
| 2.0 to 2.5 | 0.0038 | 0.0551 ± 0.0198 |
| 2.5 to 3.0 | 0.1019 | 0.1548 ± 0.0252 |
| 3.0 to 3.5 | 0.2241 | 0.2528 ± 0.0108 |
| 3.5 to 4.0 | 0.2315 | 0.3564 ± 0.0094 |
| 4.0 to 4.5 | 0.3242 | 0.8576 ± 0.0058 |
| 4.5 to 5.0 | 1.2817 | 1.4417 ± 0.0060 |
| 5.0 to 5.5 | 1.8581 | 1.8555 ± 0.0216 |
| 5.5 to 6.0 | 2.0319 | 1.7328 ± 0.0223 |

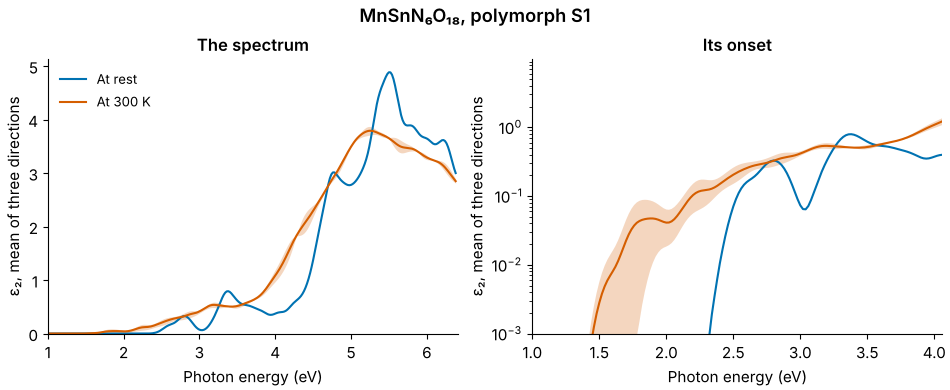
The imaginary part of the permittivity in a supercell of 78 atoms, at rest and displaced as at 300 K, on a linear and a logarithmic scale. The shading spans the two pairs of arrangements. Both curves have the same Gaussian smearing of 0.1 eV.

### Limits

The mesh's least gap at rest is 2.41 eV, against 2.41 eV at the wave vectors where the gap's shift is followed. A mesh this coarse can leave false peaks in either curve, and no finer one was tried.

The smallest areas can follow the smearing's tail and each arrangement's outermost levels, whose least gaps on the mesh are 1.48, 1.74, 1.86 and 2.17 eV. Those depend on the supercell's size, so these shifts aren't the gap's.

Electrons and holes don't interact, the gap is that of r²SCAN+rVV10+U, and spin–orbit coupling, thermal expansion and polar waves longer than the supercell are left out.

The bars are half the difference between two pairs of arrangements, and at least one in the last digit. They cover sampling alone, and two pairs can agree by chance.

The displacements are those of PET-MAD's harmonic phonons, and DFT's restoring work on them is 1.10 times the harmonic one.

### Wall time and hardware

VASP, r²SCAN+rVV10+U with spin, self-consistent density and optical spectrum of a supercell of 78 atoms: 18 min of wall time in one run, on 60 virtual x86-64 CPUs of shared hosts, with one rank on each or on every other one
VASP, r²SCAN+rVV10+U with spin, self-consistent density and optical spectrum of a supercell of 78 atoms: a median of 80.5 min of wall time each (75 to 96 over 4 runs, to the nearest minute), on 16 virtual x86-64 CPUs of shared hosts
